# Infrared spectrum and reflectivity: PtPb3Cl10, polymorph S6

The nominal charges in PtPb3Cl10 are Pt +4, Pb +2 and Cl -1.

## The lines

A vibration absorbs infrared light if it moves charge. Its dipole p is the sum over the atoms of the Born charge times the mass-weighted eigenvector over the root of the mass. The modes are from r²SCAN+rVV10 and the Born charges from r²SCAN, both in our DFT code. A line's strength, averaged over directions, is 974.88 |p|² in km/mol of cells, with p in e/√amu. For the strongest, at 95 cm⁻¹ (A′), that is 974.88 × 0.31853 = 310.5 km/mol, or 155.3 for each of the cell's 2 formula units.

| cm⁻¹ | µm | Symmetry | Strength (km/mol per formula unit) | Share of all (%) | Share along x, y, z (%) | Kinetic energy and motion |
| --- | --- | --- | --- | --- | --- | --- |
| 29.9 | 334.0 | A′ (⊥ b) | 11.7 | 0.5 | 100 0 0 | Pb 76%, Cl 21% |
| 30.1 | 332.0 | A″ (∥ b) | 1.42 | 0.1 | 0 100 0 | Pb 81%, Cl 16% |
| 30.6 | 326.5 | A′ (⊥ b) | 19.8 | 0.8 | 51 0 49 | Pb 64%, Cl 27% |
| 32.3 | 310.0 | A″ (∥ b) | 0.706 | 0.0 | 0 100 0 | Pb 64%, Cl 32% |
| 34.2 | 292.7 | A″ (∥ b) | 0.458 | 0.0 | 0 100 0 | Pb 80% |
| 34.4 | 291.1 | A′ (⊥ b) | 6.84 | 0.3 | 74 0 26 | Pb 64%, Cl 35% |
| 37.1 | 269.3 | A′ (⊥ b) | 6.25 | 0.2 | 55 0 45 | Pb 55%, Cl 37% |
| 38.2 | 261.8 | A″ (∥ b) | 21.4 | 0.8 | 0 100 0 | Pb 50%, Cl 31%, Pt 19% |
| 38.7 | 258.4 | A′ (⊥ b) | 20.7 | 0.8 | 32 0 68 | Pb 75%, Cl 16% |
| 44.0 | 227.1 | A″ (∥ b) | 0.0286 | 0.0 | 0 100 0 | Pb 58%, Cl 35% |
| 46.4 | 215.6 | A″ (∥ b) | 0.536 | 0.0 | 0 100 0 | Cl 49%, Pb 44% |
| 48.6 | 205.8 | A′ (⊥ b) | 46.0 | 1.8 | 7 0 93 | Pb 47%, Cl 44% |
| 51.8 | 193.0 | A′ (⊥ b) | 58.5 | 2.3 | 94 0 6 | Pb 46%, Cl 34%, Pt 20% |
| 53.5 | 187.0 | A″ (∥ b) | 43.3 | 1.7 | 0 100 0 | Pb 63%, Cl 24% |
| 54.8 | 182.6 | A′ (⊥ b) | 74.5 | 2.9 | 42 0 58 | Pb 70%, Cl 26% |
| 55.2 | 181.2 | A″ (∥ b) | 9.89 | 0.4 | 0 100 0 | Cl 54%, Pb 36% |
| 59.9 | 167.0 | A′ (⊥ b) | 39.4 | 1.6 | 91 0 9 | Pb 46%, Cl 44% |
| 62.7 | 159.6 | A″ (∥ b) | 9.76 | 0.4 | 0 100 0 | Cl 50%, Pt 26%, Pb 24% |
| 63.7 | 157.1 | A″ (∥ b) | 74.5 | 2.9 | 0 100 0 | Cl 57%, Pb 26%, Pt 17% |
| 64.5 | 155.0 | A′ (⊥ b) | 18.7 | 0.7 | 69 0 31 | Cl 58%, Pb 27%, Pt 15% |
| 69.4 | 144.1 | A″ (∥ b) | 5.45 | 0.2 | 0 100 0 | Pb 52%, Cl 43% |
| 70.8 | 141.2 | A′ (⊥ b) | 54.1 | 2.1 | 17 0 83 | Pb 42%, Cl 39%, Pt 19% |
| 79.4 | 125.9 | A′ (⊥ b) | 1.52 | 0.1 | 95 0 5 | Pb 48%, Cl 46% |
| 80.2 | 124.6 | A″ (∥ b) | 0.861 | 0.0 | 0 100 0 | Cl 64%, Pb 32% |
| 80.5 | 124.2 | A′ (⊥ b) | 3.94 | 0.2 | 29 0 71 | Cl 58%, Pb 40% |
| 84.7 | 118.1 | A″ (∥ b) | 6.63 | 0.3 | 0 100 0 | Cl 54%, Pb 40% |
| 92.9 | 107.6 | A′ (⊥ b) | 1.84 | 0.1 | 42 0 58 | Cl 81%, Pb 16% |
| 94.1 | 106.2 | A″ (∥ b) | 8.54 | 0.3 | 0 100 0 | Cl 62%, Pb 35% |
| 95.2 | 105.1 | A′ (⊥ b) | 155 | 6.1 | 99 0 1 | Cl 87%; turns PtCl₆ groups |
| 96.0 | 104.1 | A″ (∥ b) | 14.2 | 0.6 | 0 100 0 | Cl 65%, Pb 30% |
| 101.1 | 98.9 | A″ (∥ b) | 0.924 | 0.0 | 0 100 0 | Pb 54%, Cl 44% |
| 105.1 | 95.2 | A′ (⊥ b) | 54.5 | 2.2 | 93 0 7 | Cl 86% |
| 106.8 | 93.6 | A″ (∥ b) | 23.0 | 0.9 | 0 100 0 | Cl 81%, Pb 18%; stretches Pb–Cl |
| 113.3 | 88.2 | A″ (∥ b) | 8.44 | 0.3 | 0 100 0 | Cl 81%, Pb 17% |
| 113.8 | 87.9 | A′ (⊥ b) | 57.1 | 2.3 | 96 0 4 | Cl 90%; stretches Pb–Cl |
| 123.7 | 80.9 | A″ (∥ b) | 86.1 | 3.4 | 0 100 0 | Cl 93%; stretches Pb–Cl |
| 124.8 | 80.1 | A′ (⊥ b) | 9.03 | 0.4 | 74 0 26 | Cl 94%; stretches Pb–Cl |
| 131.2 | 76.2 | A′ (⊥ b) | 49.4 | 2.0 | 17 0 83 | Cl 93%; stretches Pb–Cl |
| 131.2 | 76.2 | A″ (∥ b) | 2.73 | 0.1 | 0 100 0 | Cl 95%; stretches Pb–Cl |
| 135.4 | 73.9 | A′ (⊥ b) | 145 | 5.7 | 80 0 20 | Cl 96%; stretches Pb–Cl |
| 141.8 | 70.5 | A″ (∥ b) | 0.0019 | 0.0 | 0 100 0 | Cl 94%; stretches Pb–Cl |
| 143.5 | 69.7 | A′ (⊥ b) | 80.6 | 3.2 | 54 0 46 | Cl 97%; bends PtCl₆ groups |
| 145.3 | 68.8 | A″ (∥ b) | 6.72 | 0.3 | 0 100 0 | Cl 94%; stretches Pb–Cl |
| 148.8 | 67.2 | A′ (⊥ b) | 66.5 | 2.6 | 29 0 71 | Cl 94%; stretches Pb–Cl |
| 149.5 | 66.9 | A″ (∥ b) | 2.14 | 0.1 | 0 100 0 | Cl 96%; bends PtCl₆ groups |
| 152.1 | 65.7 | A′ (⊥ b) | 8.32 | 0.3 | 98 0 2 | Cl 96%; bends PtCl₆ groups |
| 154.3 | 64.8 | A″ (∥ b) | 0.0282 | 0.0 | 0 100 0 | Cl 98%; bends PtCl₆ groups |
| 156.2 | 64.0 | A′ (⊥ b) | 114 | 4.5 | 0 0 100 | Cl 93%; stretches Pb–Cl |
| 160.0 | 62.5 | A′ (⊥ b) | 22.5 | 0.9 | 12 0 88 | Cl 98%; bends PtCl₆ groups |
| 160.7 | 62.2 | A″ (∥ b) | 51.2 | 2.0 | 0 100 0 | Cl 98%; bends PtCl₆ groups |
| 163.3 | 61.2 | A″ (∥ b) | 61.2 | 2.4 | 0 100 0 | Cl 95%; bends PtCl₆ groups |
| 169.5 | 59.0 | A′ (⊥ b) | 120 | 4.8 | 20 0 80 | Cl 94%; stretches Pb–Cl |
| 173.0 | 57.8 | A′ (⊥ b) | 26.0 | 1.0 | 3 0 97 | Cl 96%; stretches Pb–Cl |
| 173.6 | 57.6 | A″ (∥ b) | 110 | 4.4 | 0 100 0 | Cl 96%; stretches Pb–Cl |
| 178.2 | 56.1 | A″ (∥ b) | 0.226 | 0.0 | 0 100 0 | Cl 93%; stretches Pb–Cl |
| 178.2 | 56.1 | A′ (⊥ b) | 26.0 | 1.0 | 1 0 99 | Cl 89%; bends PtCl₆ groups |
| 182.7 | 54.7 | A″ (∥ b) | 76.7 | 3.0 | 0 100 0 | Cl 83%, Pt 15%; bends PtCl₆ groups |
| 185.1 | 54.0 | A″ (∥ b) | 33.6 | 1.3 | 0 100 0 | Cl 88%; bends PtCl₆ groups |
| 187.0 | 53.5 | A′ (⊥ b) | 35.3 | 1.4 | 89 0 11 | Cl 94%; stretches Pb–Cl |
| 188.6 | 53.0 | A′ (⊥ b) | 29.6 | 1.2 | 13 0 87 | Cl 93%; bends PtCl₆ groups |
| 192.1 | 52.1 | A′ (⊥ b) | 6.50 | 0.3 | 33 0 67 | Cl 87%; bends PtCl₆ groups |
| 196.1 | 51.0 | A″ (∥ b) | 22.1 | 0.9 | 0 100 0 | Cl 93%; stretches Pb–Cl |
| 201.7 | 49.6 | A′ (⊥ b) | 0.584 | 0.0 | 88 0 12 | Cl 88%; bends PtCl₆ groups |
| 202.8 | 49.3 | A″ (∥ b) | 28.1 | 1.1 | 0 100 0 | Cl 95%; stretches Pb–Cl |
| 203.0 | 49.3 | A″ (∥ b) | 11.0 | 0.4 | 0 100 0 | Cl 89%; bends PtCl₆ groups |
| 217.6 | 45.9 | A′ (⊥ b) | 14.3 | 0.6 | 41 0 59 | Cl 94%; stretches Pb–Cl |
| 220.9 | 45.3 | A′ (⊥ b) | 1.97 | 0.1 | 6 0 94 | Cl 98%; stretches Pb–Cl |
| 225.7 | 44.3 | A″ (∥ b) | 6.61 | 0.3 | 0 100 0 | Cl 98%; stretches Pb–Cl |
| 237.8 | 42.1 | A″ (∥ b) | 39.5 | 1.6 | 0 100 0 | Cl 99%; stretches Pb–Cl |
| 299.5 | 33.4 | A′ (⊥ b) | 44.0 | 1.7 | 7 0 93 | Cl 90%; stretches Pt–Cl out of phase |
| 300.9 | 33.2 | A″ (∥ b) | 0.322 | 0.0 | 0 100 0 | Cl 88%; stretches Pt–Cl out of phase |
| 309.5 | 32.3 | A′ (⊥ b) | 26.2 | 1.0 | 98 0 2 | Cl 92%; stretches Pt–Cl out of phase |
| 310.4 | 32.2 | A″ (∥ b) | 22.0 | 0.9 | 0 100 0 | Cl 94%; stretches Pt–Cl out of phase |
| 316.4 | 31.6 | A″ (∥ b) | 44.2 | 1.7 | 0 100 0 | Cl 80%, Pt 20%; stretches Pt–Cl out of phase |
| 317.8 | 31.5 | A′ (⊥ b) | 93.1 | 3.7 | 94 0 6 | Cl 80%, Pt 20%; stretches Pt–Cl out of phase |
| 329.5 | 30.3 | A′ (⊥ b) | 13.3 | 0.5 | 76 0 24 | Cl 82%, Pt 18%; stretches Pt–Cl out of phase |
| 330.2 | 30.3 | A″ (∥ b) | 55.8 | 2.2 | 0 100 0 | Cl 80%, Pt 20%; stretches Pt–Cl out of phase |
| 332.6 | 30.1 | A′ (⊥ b) | 55.1 | 2.2 | 31 0 69 | Cl 81%, Pt 19%; stretches Pt–Cl out of phase |
| 336.5 | 29.7 | A″ (∥ b) | 0.0038 | 0.0 | 0 100 0 | Cl 84%, Pt 16%; stretches Pt–Cl out of phase |
| 342.2 | 29.2 | A″ (∥ b) | 0.0001 | 0.0 | 0 100 0 | Cl 94%; stretches Pt–Cl |
| 346.7 | 28.8 | A′ (⊥ b) | 22.1 | 0.9 | 35 0 65 | Cl 93%; stretches Pt–Cl |

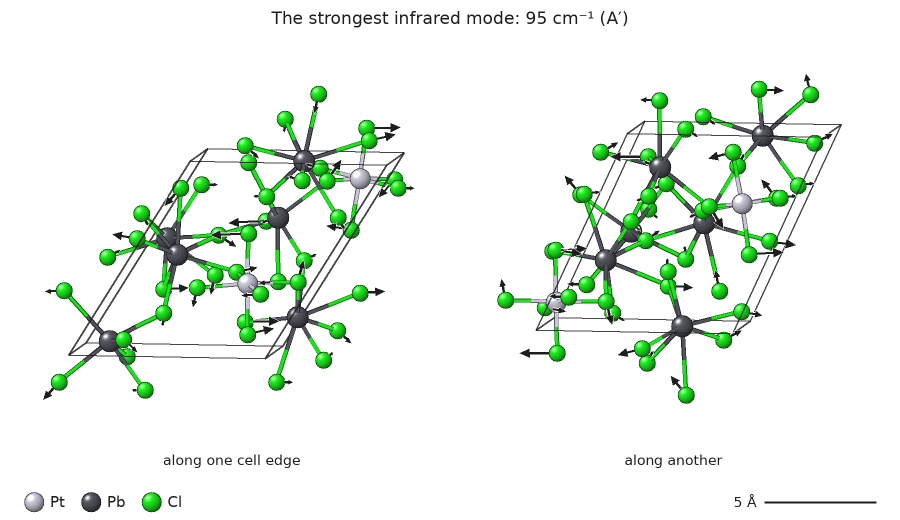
The strongest infrared mode of polymorph S6 of PtPb3Cl10, at 95 cm⁻¹ (A′). Its kinetic energy and motion: Cl 87%; turns PtCl₆ groups. The arrows give the atoms' displacements, much enlarged and seen along two edges of the cell. Those under 15% of the largest are left out.

## The spectrum

A line's oscillator tensor is S(αβ) = 4π(e²/4πε₀) p(α) p(β)/V, with e²/4πε₀ = 14.400 eV Å and V = 744.50 Å³, times 521.47² to put it in cm⁻². With ε∞, from the permittivity's run, in the last row:

| cm⁻¹ | S xx | yy | zz | yz | xz | xy |
| --- | --- | --- | --- | --- | --- | --- |
| 29.9 | 1582 | 0 | 0 | 0 | 9 | 0 |
| 30.1 | 0 | 192 | 0 | 0 | 0 | 0 |
| 30.6 | 1358 | 0 | 1325 | 0 | -1341 | 0 |
| 32.3 | 0 | 96 | 0 | 0 | 0 | 0 |
| 34.2 | 0 | 62 | 0 | 0 | 0 | 0 |
| 34.4 | 682 | 0 | 245 | 0 | -409 | 0 |
| 37.1 | 463 | 0 | 384 | 0 | 422 | 0 |
| 38.2 | 0 | 2897 | 0 | 0 | 0 | 0 |
| 38.7 | 888 | 0 | 1922 | 0 | -1307 | 0 |
| 44.0 | 0 | 4 | 0 | 0 | 0 | 0 |
| 46.4 | 0 | 73 | 0 | 0 | 0 | 0 |
| 48.6 | 413 | 0 | 5831 | 0 | -1551 | 0 |
| 51.8 | 7458 | 0 | 474 | 0 | 1881 | 0 |
| 53.5 | 0 | 5875 | 0 | 0 | 0 | 0 |
| 54.8 | 4207 | 0 | 5901 | 0 | 4982 | 0 |
| 55.2 | 0 | 1341 | 0 | 0 | 0 | 0 |
| 59.9 | 4865 | 0 | 482 | 0 | -1531 | 0 |
| 62.7 | 0 | 1323 | 0 | 0 | 0 | 0 |
| 63.7 | 0 | 10108 | 0 | 0 | 0 | 0 |
| 64.5 | 1753 | 0 | 779 | 0 | -1168 | 0 |
| 69.4 | 0 | 738 | 0 | 0 | 0 | 0 |
| 70.8 | 1227 | 0 | 6110 | 0 | 2738 | 0 |
| 79.4 | 196 | 0 | 11 | 0 | -46 | 0 |
| 80.2 | 0 | 117 | 0 | 0 | 0 | 0 |
| 80.5 | 154 | 0 | 380 | 0 | 242 | 0 |
| 84.7 | 0 | 899 | 0 | 0 | 0 | 0 |
| 92.9 | 106 | 0 | 145 | 0 | 124 | 0 |
| 94.1 | 0 | 1158 | 0 | 0 | 0 | 0 |
| 95.2 | 20869 | 0 | 183 | 0 | 1957 | 0 |
| 96.0 | 0 | 1921 | 0 | 0 | 0 | 0 |
| 101.1 | 0 | 125 | 0 | 0 | 0 | 0 |
| 105.1 | 6903 | 0 | 480 | 0 | 1821 | 0 |
| 106.8 | 0 | 3117 | 0 | 0 | 0 | 0 |
| 113.3 | 0 | 1144 | 0 | 0 | 0 | 0 |
| 113.8 | 7452 | 0 | 297 | 0 | -1488 | 0 |
| 123.7 | 0 | 11679 | 0 | 0 | 0 | 0 |
| 124.8 | 901 | 0 | 323 | 0 | -539 | 0 |
| 131.2 | 1150 | 0 | 5543 | 0 | -2525 | 0 |
| 131.2 | 0 | 370 | 0 | 0 | 0 | 0 |
| 135.4 | 15708 | 0 | 3904 | 0 | -7831 | 0 |
| 141.8 | 0 | 0 | 0 | 0 | 0 | 0 |
| 143.5 | 5952 | 0 | 4980 | 0 | -5445 | 0 |
| 145.3 | 0 | 912 | 0 | 0 | 0 | 0 |
| 148.8 | 2622 | 0 | 6392 | 0 | 4094 | 0 |
| 149.5 | 0 | 290 | 0 | 0 | 0 | 0 |
| 152.1 | 1104 | 0 | 24 | 0 | -161 | 0 |
| 154.3 | 0 | 4 | 0 | 0 | 0 | 0 |
| 156.2 | 39 | 0 | 15375 | 0 | -774 | 0 |
| 160.0 | 368 | 0 | 2679 | 0 | -992 | 0 |
| 160.7 | 0 | 6948 | 0 | 0 | 0 | 0 |
| 163.3 | 0 | 8297 | 0 | 0 | 0 | 0 |
| 169.5 | 3297 | 0 | 13031 | 0 | -6554 | 0 |
| 173.0 | 95 | 0 | 3436 | 0 | 570 | 0 |
| 173.6 | 0 | 14924 | 0 | 0 | 0 | 0 |
| 178.2 | 0 | 31 | 0 | 0 | 0 | 0 |
| 178.2 | 24 | 0 | 3499 | 0 | -292 | 0 |
| 182.7 | 0 | 10400 | 0 | 0 | 0 | 0 |
| 185.1 | 0 | 4550 | 0 | 0 | 0 | 0 |
| 187.0 | 4288 | 0 | 505 | 0 | 1471 | 0 |
| 188.6 | 507 | 0 | 3501 | 0 | 1332 | 0 |
| 192.1 | 294 | 0 | 588 | 0 | 416 | 0 |
| 196.1 | 0 | 3002 | 0 | 0 | 0 | 0 |
| 201.7 | 70 | 0 | 9 | 0 | -26 | 0 |
| 202.8 | 0 | 3815 | 0 | 0 | 0 | 0 |
| 203.0 | 0 | 1485 | 0 | 0 | 0 | 0 |
| 217.6 | 791 | 0 | 1141 | 0 | 950 | 0 |
| 220.9 | 17 | 0 | 251 | 0 | 65 | 0 |
| 225.7 | 0 | 897 | 0 | 0 | 0 | 0 |
| 237.8 | 0 | 5352 | 0 | 0 | 0 | 0 |
| 299.5 | 407 | 0 | 5554 | 0 | -1504 | 0 |
| 300.9 | 0 | 44 | 0 | 0 | 0 | 0 |
| 309.5 | 3489 | 0 | 60 | 0 | 458 | 0 |
| 310.4 | 0 | 2988 | 0 | 0 | 0 | 0 |
| 316.4 | 0 | 5998 | 0 | 0 | 0 | 0 |
| 317.8 | 11917 | 0 | 701 | 0 | 2891 | 0 |
| 329.5 | 1373 | 0 | 431 | 0 | 769 | 0 |
| 330.2 | 0 | 7565 | 0 | 0 | 0 | 0 |
| 332.6 | 2339 | 0 | 5138 | 0 | -3467 | 0 |
| 336.5 | 0 | 1 | 0 | 0 | 0 | 0 |
| 342.2 | 0 | 0 | 0 | 0 | 0 | 0 |
| 346.7 | 1055 | 0 | 1939 | 0 | 1430 | 0 |
| ε∞ | 4.631 | 4.620 | 4.297 | 0.000 | -0.042 | 0.000 |

Each line is a damped oscillator, which adds S/(ω₀² − ω² − iγω) to ε∞. A harmonic calculation gives no γ, so for drawing and tabulating the curves it is set to 3 cm⁻¹ plus 2% of ω₀, which is a setting and not a result. The peaks' heights rest on that, and their areas don't. With the complex index N = √ε, the reflectivity at normal incidence is |(N − 1)/(N + 1)|² and the absorption coefficient is 4πω Im N, with ω in cm⁻¹. Where a line is strong enough for its longitudinal frequency to lie well above it compared with the damping, the real part of the permittivity along its polarisation is negative over much of the range between the two, so light of that polarisation is strongly reflected there (a reststrahlen band), with a peak reflectivity that depends on the assumed damping. The permittivity has off-diagonal entries, which mix the polarisations, so these curves from its diagonal are approximate.

| cm⁻¹ | ε xx (real, imaginary) | ε yy (real, imaginary) | ε zz (real, imaginary) | Reflectivity along x, y, z (%) | Mean absorption (cm⁻¹) |
| --- | --- | --- | --- | --- | --- |
| 4 | 21.35, 0.11 | 16.23, 0.06 | 16.67, 0.08 | 41.5 36.3 36.8 | 0.490 |
| 8 | 21.72, 0.25 | 16.41, 0.12 | 16.92, 0.17 | 41.8 36.5 37.1 | 2.07 |
| 12 | 22.39, 0.42 | 16.72, 0.20 | 17.37, 0.28 | 42.4 36.9 37.6 | 5.17 |
| 16 | 23.51, 0.70 | 17.22, 0.30 | 18.11, 0.45 | 43.3 37.4 38.4 | 10.8 |
| 20 | 25.42, 1.24 | 17.97, 0.47 | 19.30, 0.75 | 44.8 38.2 39.6 | 22.1 |
| 24 | 29.07, 2.79 | 19.17, 0.79 | 21.40, 1.49 | 47.3 39.5 41.6 | 51.3 |
| 28 | 36.68, 12.31 | 21.25, 1.95 | 25.65, 5.09 | 52.7 41.5 45.5 | 201 |
| 32 | 13.55, 17.40 | 22.17, 4.05 | 17.24, 10.16 | 46.4 42.7 41.8 | 492 |
| 36 | 17.09, 10.96 | 27.09, 10.01 | 22.36, 9.92 | 42.2 47.7 44.9 | 488 |
| 40 | 14.95, 8.23 | 9.07, 11.51 | 12.21, 12.38 | 38.6 38.9 41.0 | 722 |
| 44 | 23.20, 5.33 | 16.17, 4.08 | 21.81, 8.02 | 43.8 37.1 43.7 | 350 |
| 48 | 34.13, 13.11 | 23.06, 5.62 | 24.05, 31.86 | 51.9 43.8 56.7 | 905 |
| 52 | 20.58, 44.59 | 31.16, 21.81 | 9.04, 20.11 | 61.9 53.7 49.0 | 1782 |
| 56 | -1.27, 25.71 | 4.90, 19.02 | -8.63, 22.80 | 58.5 49.3 63.8 | 2452 |
| 60 | -0.82, 25.64 | 18.66, 15.23 | -2.01, 7.91 | 58.2 46.1 44.6 | 1895 |
| 64 | -2.21, 12.74 | -4.43, 41.43 | 3.91, 6.91 | 50.1 66.4 29.5 | 2405 |
| 68 | 0.98, 6.07 | -9.80, 10.52 | 8.89, 9.62 | 30.9 67.1 36.0 | 1861 |
| 72 | 2.64, 5.48 | -4.21, 4.25 | -6.51, 16.03 | 25.8 57.5 59.5 | 2117 |
| 76 | 6.73, 2.80 | 0.51, 2.23 | -3.53, 3.88 | 22.0 16.3 54.3 | 1135 |
| 80 | 10.14, 3.22 | 3.57, 2.14 | -0.07, 2.61 | 28.7 13.5 23.1 | 738 |
| 84 | 13.96, 3.28 | 5.22, 3.40 | 1.40, 1.32 | 34.2 20.3 6.3 | 584 |
| 88 | 20.10, 5.79 | 5.70, 2.24 | 3.11, 0.91 | 41.5 18.9 8.7 | 500 |
| 92 | 29.77, 18.34 | 8.46, 3.56 | 4.36, 1.07 | 51.9 26.3 13.2 | 950 |
| 96 | -4.11, 41.53 | 5.71, 6.67 | 4.80, 1.07 | 66.3 29.0 14.6 | 2521 |
| 100 | -4.96, 12.58 | 5.88, 3.08 | 5.79, 0.80 | 55.7 20.8 17.3 | 1601 |
| 104 | 2.38, 15.53 | 8.70, 4.01 | 6.64, 1.34 | 47.1 27.3 20.0 | 1527 |
| 108 | -2.91, 9.70 | 5.55, 6.10 | 6.78, 1.03 | 49.1 27.5 20.1 | 1769 |
| 112 | 3.07, 11.59 | 7.19, 4.00 | 7.85, 1.09 | 40.6 24.9 22.8 | 1420 |
| 116 | -5.28, 9.39 | 8.53, 3.71 | 8.50, 1.16 | 56.1 26.6 24.2 | 1774 |
| 120 | -0.72, 4.06 | 12.64, 7.12 | 9.94, 1.31 | 32.5 35.6 27.1 | 1372 |
| 124 | 3.28, 4.29 | 3.05, 17.61 | 11.73, 2.36 | 21.1 49.0 30.6 | 2127 |
| 128 | 6.64, 5.15 | -1.50, 5.62 | 14.01, 4.94 | 26.3 39.8 35.2 | 1878 |
| 132 | 10.55, 11.43 | 1.54, 2.69 | 10.30, 10.20 | 39.2 14.7 37.5 | 2164 |
| 136 | -2.36, 21.40 | 3.72, 1.59 | 7.18, 8.52 | 56.9 12.3 33.5 | 3000 |
| 140 | -4.44, 9.44 | 5.58, 1.44 | 9.65, 6.16 | 53.5 17.3 31.4 | 2332 |
| 144 | -4.75, 10.31 | 7.05, 2.11 | 9.51, 9.98 | 54.5 21.8 36.8 | 2830 |
| 148 | -4.86, 6.70 | 7.71, 2.22 | 9.23, 11.48 | 56.0 23.3 38.9 | 2862 |
| 152 | -4.94, 4.36 | 9.55, 2.44 | 8.45, 10.77 | 61.4 27.1 37.6 | 2809 |
| 156 | -3.30, 2.24 | 12.53, 4.37 | 5.06, 19.47 | 61.9 33.0 49.7 | 3438 |
| 160 | -1.60, 1.78 | 13.23, 11.73 | -2.67, 11.46 | 45.9 40.8 49.9 | 3748 |
| 164 | -0.17, 1.70 | 4.18, 12.93 | 1.34, 7.34 | 21.4 42.0 33.7 | 3358 |
| 168 | 0.65, 3.23 | 5.72, 7.67 | 3.90, 13.01 | 20.9 31.3 42.3 | 3334 |
| 172 | -1.16, 2.55 | 8.16, 13.34 | -4.99, 12.03 | 35.5 41.4 55.5 | 4570 |
| 176 | -0.15, 1.31 | -0.74, 11.66 | -4.83, 6.95 | 20.5 46.1 55.6 | 4370 |
| 180 | 1.07, 1.28 | 2.55, 9.71 | -4.61, 4.81 | 6.6 37.5 58.2 | 3662 |
| 184 | 2.10, 2.46 | -2.72, 12.64 | -2.42, 3.17 | 12.9 51.0 47.6 | 4117 |
| 188 | -0.14, 3.92 | -4.82, 6.00 | -2.00, 4.32 | 28.3 56.8 42.0 | 4541 |
| 192 | -0.79, 1.74 | -1.81, 3.62 | -3.02, 2.66 | 32.0 41.0 55.9 | 3819 |
| 196 | -0.06, 0.82 | -0.67, 4.31 | -2.06, 1.27 | 19.4 32.7 60.2 | 3077 |
| 200 | 0.58, 0.52 | -0.28, 4.10 | -1.06, 0.77 | 3.8 29.7 53.1 | 2418 |
| 204 | 1.02, 0.39 | -2.03, 4.32 | -0.31, 0.57 | 0.9 42.3 33.5 | 2330 |
| 208 | 1.42, 0.32 | -1.71, 1.87 | 0.30, 0.49 | 1.2 46.8 8.8 | 1712 |
| 212 | 1.78, 0.36 | -0.52, 1.04 | 0.83, 0.55 | 2.4 31.2 2.2 | 1187 |
| 216 | 1.99, 0.59 | 0.41, 0.77 | 1.14, 0.92 | 3.8 7.8 3.8 | 987 |
| 220 | 1.79, 0.51 | 1.17, 0.74 | 0.81, 0.87 | 2.9 2.7 4.5 | 874 |
| 224 | 1.99, 0.26 | 1.73, 1.01 | 0.98, 0.46 | 3.1 4.7 1.2 | 644 |
| 228 | 2.22, 0.18 | 1.91, 1.06 | 1.31, 0.28 | 3.9 5.3 0.8 | 527 |
| 232 | 2.41, 0.15 | 2.58, 1.28 | 1.58, 0.21 | 4.7 8.0 1.5 | 503 |
| 236 | 2.58, 0.13 | 2.66, 2.68 | 1.81, 0.17 | 5.5 14.2 2.2 | 840 |
| 240 | 2.74, 0.11 | 0.59, 2.39 | 2.00, 0.15 | 6.1 16.7 3.0 | 1062 |
| 244 | 2.87, 0.11 | 0.78, 0.99 | 2.18, 0.14 | 6.7 5.7 3.7 | 582 |
| 248 | 3.00, 0.10 | 1.32, 0.53 | 2.33, 0.12 | 7.2 1.7 4.4 | 307 |
| 252 | 3.13, 0.10 | 1.73, 0.35 | 2.48, 0.12 | 7.7 2.2 5.0 | 208 |
| 256 | 3.25, 0.10 | 2.05, 0.26 | 2.62, 0.11 | 8.2 3.3 5.6 | 165 |
| 260 | 3.36, 0.10 | 2.30, 0.22 | 2.75, 0.11 | 8.7 4.3 6.1 | 143 |
| 264 | 3.48, 0.10 | 2.52, 0.19 | 2.88, 0.11 | 9.1 5.2 6.7 | 132 |
| 268 | 3.60, 0.11 | 2.72, 0.17 | 3.00, 0.12 | 9.6 6.0 7.2 | 128 |
| 272 | 3.72, 0.12 | 2.90, 0.16 | 3.13, 0.13 | 10.1 6.8 7.8 | 129 |
| 276 | 3.85, 0.13 | 3.07, 0.16 | 3.27, 0.14 | 10.6 7.5 8.3 | 137 |
| 280 | 3.99, 0.15 | 3.24, 0.16 | 3.43, 0.17 | 11.1 8.2 8.9 | 152 |
| 284 | 4.14, 0.18 | 3.41, 0.18 | 3.61, 0.23 | 11.7 8.9 9.7 | 180 |
| 288 | 4.32, 0.22 | 3.59, 0.20 | 3.84, 0.35 | 12.3 9.6 10.6 | 233 |
| 292 | 4.54, 0.30 | 3.79, 0.24 | 4.13, 0.62 | 13.1 10.4 11.9 | 347 |
| 296 | 4.80, 0.45 | 4.03, 0.31 | 4.31, 1.37 | 14.1 11.3 13.6 | 628 |
| 300 | 5.05, 0.70 | 4.31, 0.45 | 3.17, 2.14 | 15.0 12.4 12.7 | 1051 |
| 304 | 5.41, 1.07 | 4.66, 0.75 | 2.47, 1.15 | 16.5 13.8 7.2 | 968 |
| 308 | 5.58, 1.98 | 4.91, 1.47 | 2.76, 0.62 | 18.1 15.5 6.8 | 1196 |
| 312 | 5.21, 2.64 | 4.46, 2.21 | 3.07, 0.48 | 18.5 15.8 7.8 | 1579 |
| 316 | 4.63, 4.06 | 3.61, 2.72 | 3.29, 0.54 | 21.3 15.6 8.7 | 2248 |
| 320 | 2.00, 3.68 | 2.82, 1.93 | 3.38, 0.57 | 19.2 11.1 9.1 | 2338 |
| 324 | 1.89, 1.95 | 3.28, 1.60 | 3.64, 0.65 | 10.1 11.0 10.2 | 1686 |
| 328 | 2.37, 1.58 | 3.31, 2.37 | 3.86, 1.12 | 8.8 13.8 11.7 | 1907 |
| 332 | 2.22, 1.55 | 1.85, 2.32 | 3.27, 1.83 | 8.3 12.2 11.8 | 2405 |
| 336 | 2.07, 1.00 | 1.65, 1.13 | 2.44, 1.28 | 5.5 5.2 7.6 | 1623 |
| 340 | 2.36, 0.62 | 2.02, 0.59 | 2.59, 0.76 | 5.2 3.9 6.4 | 906 |
| 344 | 2.61, 0.55 | 2.32, 0.36 | 2.77, 0.74 | 6.1 4.6 7.1 | 733 |
| 348 | 2.61, 0.51 | 2.55, 0.24 | 2.57, 0.72 | 6.0 5.4 6.3 | 661 |
| 352 | 2.70, 0.31 | 2.72, 0.18 | 2.56, 0.40 | 6.1 6.1 5.6 | 400 |
| 356 | 2.85, 0.20 | 2.86, 0.14 | 2.71, 0.23 | 6.6 6.6 6.1 | 251 |
| 360 | 2.98, 0.14 | 2.97, 0.11 | 2.84, 0.15 | 7.1 7.1 6.6 | 179 |
| 364 | 3.09, 0.11 | 3.07, 0.09 | 2.95, 0.11 | 7.6 7.5 7.0 | 138 |
| 368 | 3.18, 0.09 | 3.15, 0.08 | 3.03, 0.09 | 7.9 7.8 7.3 | 112 |
| 372 | 3.26, 0.08 | 3.22, 0.07 | 3.10, 0.07 | 8.2 8.1 7.6 | 94.2 |
| 376 | 3.32, 0.07 | 3.28, 0.06 | 3.16, 0.06 | 8.5 8.3 7.8 | 81.0 |
| 380 | 3.38, 0.06 | 3.34, 0.05 | 3.21, 0.05 | 8.7 8.6 8.0 | 71.0 |
| 384 | 3.43, 0.05 | 3.39, 0.05 | 3.26, 0.04 | 8.9 8.8 8.2 | 63.1 |
| 388 | 3.48, 0.05 | 3.44, 0.04 | 3.30, 0.04 | 9.1 9.0 8.4 | 56.7 |
| 392 | 3.52, 0.04 | 3.48, 0.04 | 3.33, 0.04 | 9.3 9.1 8.5 | 51.5 |
| 396 | 3.56, 0.04 | 3.52, 0.04 | 3.37, 0.03 | 9.5 9.3 8.7 | 47.1 |
| 400 | 3.60, 0.03 | 3.55, 0.03 | 3.40, 0.03 | 9.6 9.4 8.8 | 43.4 |
| 404 | 3.64, 0.03 | 3.59, 0.03 | 3.43, 0.03 | 9.7 9.6 8.9 | 40.3 |

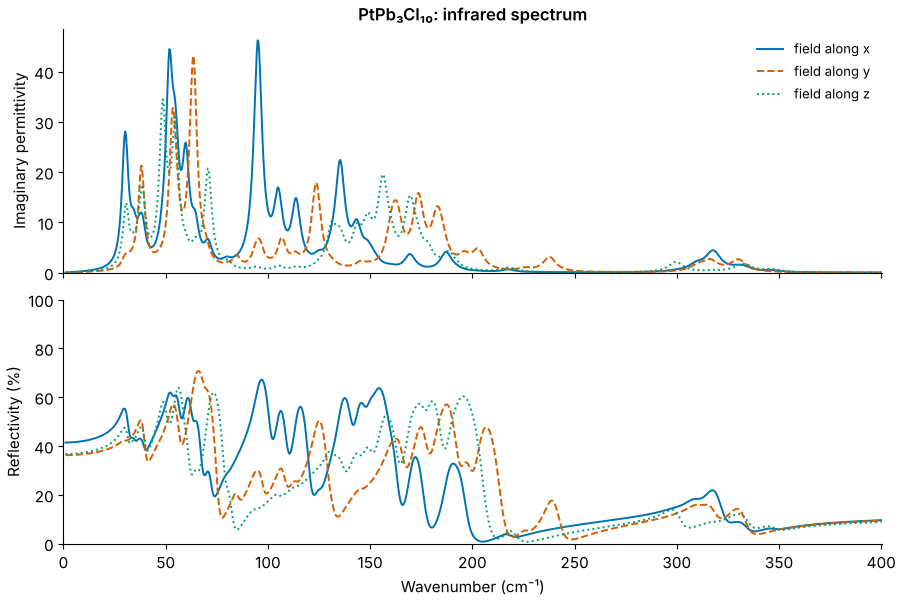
The imaginary permittivity (top) and the reflectivity at normal incidence (bottom) of polymorph S6 of PtPb3Cl10, for light polarised along each Cartesian axis. Each line has an assumed width of 3 cm⁻¹ plus 2% of its frequency.

Without damping, the widest bands of negative permittivity are 152–159 cm⁻¹ along x; 203–214 cm⁻¹ along y; 189–206 cm⁻¹ along z. They were found on a grid that stops at some weak modes' narrow breaks and steps over others; with no break under 0.5 cm⁻¹ ending one, the widest is 187–197 cm⁻¹ along x; only bands with an end that moves by over 3% are named, and only for this ordering.

## Error bars

The whole strength is 2530 ± 178 km/mol per formula unit. Worked out again, it changes by 177.8 with the Born charges raised by the program's estimate of their error.

The error bars are numerical, and rounded up. They leave out the functional's own error, which is usually the larger, and all effects of temperature.

## Limits

Widths are assumed. Overtones, combinations, free carriers and the shifts that a powder's grains cause are left out.
